# The orderings of Li2Cr2AsBr5 on framework F3

The nominal charges in Li2Cr2AsBr5 are Li +1, Cr +3, As -3 and Br -1. This lists ways in which its elements can be arranged on one framework, each relaxed, atoms and cell together. These energies come from a learned interatomic potential, not from DFT, and are for static structures at zero pressure.

Framework F3 was taken from state S4. In its cell of 60 atoms, Li and Cr share sites, which gives 2704156 arrangements. With the shared sites taken as alike it has space group P21/m, and 6 symmetry operations map the cell on itself. 770 distinct ones were relaxed. A lattice cluster expansion proposed most of them, by importance sampling, but every energy is the potential's own. In 229 the atoms left the framework as they relaxed.

The mean cell, in Å and degrees: a 8.876, b 11.024, c 15.883, α 87.6, β 92.8, γ 112.3
Its other atoms, in fractional coordinates:
As 0.119 0.065 0.551
As 0.887 0.935 0.453
As 0.786 0.731 0.551
As 0.551 0.603 0.454
As 0.454 0.401 0.547
As 0.215 0.265 0.451
Br 0.535 0.109 0.095
Br 0.472 0.892 0.590
Br 0.536 0.854 0.268
Br 0.165 0.042 0.914
Br 0.466 0.893 0.904
Br 0.528 0.103 0.410
Br 0.185 0.036 0.253
Br 0.836 0.959 0.085
Br 0.463 0.147 0.732
Br 0.814 0.964 0.746
Br 0.201 0.773 0.096
Br 0.136 0.557 0.591
Br 0.199 0.517 0.269
Br 0.831 0.708 0.913
Br 0.131 0.560 0.904
Br 0.197 0.778 0.412
Br 0.861 0.701 0.255
Br 0.501 0.623 0.087
Br 0.129 0.815 0.730
Br 0.476 0.634 0.747
Br 0.868 0.442 0.096
Br 0.805 0.224 0.591
Br 0.871 0.187 0.270
Br 0.499 0.376 0.915
Br 0.803 0.229 0.904
Br 0.865 0.442 0.412
Br 0.529 0.364 0.255
Br 0.168 0.293 0.083
Br 0.790 0.484 0.729
Br 0.150 0.298 0.745
The shared sites:
1 0.465 0.893 0.746
2 0.475 0.139 0.919
3 0.861 0.944 0.247
4 0.223 0.012 0.421
5 0.526 0.861 0.078
6 0.141 0.054 0.750
7 0.773 0.991 0.580
8 0.538 0.104 0.254
9 0.132 0.562 0.746
10 0.141 0.806 0.922
11 0.525 0.608 0.245
12 0.894 0.677 0.422
13 0.192 0.529 0.081
14 0.805 0.724 0.751
15 0.437 0.658 0.581
16 0.192 0.770 0.254
17 0.790 0.227 0.746
18 0.807 0.470 0.916
19 0.190 0.277 0.244
20 0.565 0.336 0.421
21 0.859 0.195 0.077
22 0.474 0.392 0.753
23 0.108 0.324 0.578
24 0.869 0.441 0.256

Each line gives the elements on the shared sites in that order, the space group before relaxing if it isn't P1, the number of arrangements that symmetry makes the same as this one, the relaxed volume in Å³/atom, and the energy in meV per atom above the lowest state of Li2Cr2AsBr5 that the search found. These are the 100 lowest of the 770, in no order.

Li Cr Li Cr Cr Li Cr Li Cr Cr Li Cr Cr Li Cr Li Li Li Li Cr Li Cr Cr Li, ×6, 23.64, +15.6
Li Li Li Cr Li Li Cr Cr Li Cr Li Cr Cr Li Cr Li Cr Cr Li Cr Cr Li Cr Li, ×6, 23.60, +10.9
Li Li Li Cr Cr Li Cr Li Li Cr Li Cr Li Li Cr Li Cr Cr Li Cr Cr Li Cr Cr, P-1, ×3, 23.56, +11.0
Li Cr Li Cr Cr Li Cr Cr Li Cr Li Cr Cr Li Cr Li Li Cr Li Li Cr Li Cr Li, ×6, 23.76, +14.4
Li Cr Li Cr Cr Li Cr Li Li Cr Li Cr Cr Li Cr Li Li Cr Li Cr Li Cr Cr Li, ×6, 23.58, +7.6
Cr Li Li Cr Cr Li Cr Li Li Cr Li Cr Cr Li Cr Li Li Li Li Cr Cr Cr Cr Li, ×6, 23.55, +15.7
Cr Li Li Cr Cr Li Cr Li Li Li Li Cr Cr Li Cr Li Li Cr Li Cr Cr Cr Cr Li, ×6, 23.54, +14.7
Li Cr Li Cr Cr Li Cr Li Li Cr Cr Cr Li Li Cr Li Li Li Li Cr Cr Cr Cr Li, P-1, ×3, 23.54, +10.2
Li Cr Li Cr Cr Li Cr Li Li Cr Cr Cr Cr Li Cr Li Li Cr Li Li Cr Li Cr Li, ×6, 23.71, +13.7
Li Li Li Cr Cr Li Cr Cr Li Cr Li Cr Cr Li Cr Li Li Cr Li Cr Li Cr Cr Li, ×6, 23.55, +10.3
Li Cr Li Cr Li Li Cr Li Li Cr Cr Cr Li Li Cr Li Li Cr Cr Cr Cr Li Cr Li, ×6, 23.56, +17.0
Li Cr Li Cr Li Li Cr Li Li Cr Cr Cr Li Li Cr Li Cr Cr Li Cr Cr Li Cr Li, ×6, 23.50, +17.4
Li Cr Cr Cr Cr Li Cr Li Li Li Li Cr Cr Li Cr Li Li Cr Li Cr Cr Li Cr Li, ×6, 23.57, +7.7
Li Cr Li Cr Li Cr Cr Cr Li Cr Li Cr Li Li Cr Li Li Cr Li Cr Cr Li Cr Li, ×6, 23.54, +17.8
Li Cr Li Cr Li Cr Cr Li Li Li Cr Cr Cr Li Cr Li Li Cr Li Cr Cr Li Cr Li, P-1, ×3, 23.55, +9.5
Li Cr Li Cr Cr Li Cr Li Li Cr Li Cr Cr Li Li Li Li Cr Li Cr Cr Li Cr Cr, ×6, 23.80, +17.1
Li Cr Li Cr Cr Li Li Li Li Cr Li Cr Cr Li Cr Li Li Cr Li Cr Cr Li Cr Cr, ×6, 23.78, +17.2
Li Cr Cr Cr Li Li Cr Li Li Cr Li Cr Li Li Cr Li Li Cr Li Cr Cr Li Cr Cr, ×6, 23.54, +16.6
Li Cr Li Cr Cr Li Cr Cr Li Li Li Cr Cr Li Cr Li Li Cr Li Cr Li Cr Cr Li, ×6, 23.55, +10.9
Li Li Li Cr Cr Li Cr Cr Li Cr Li Cr Li Li Cr Li Li Cr Li Cr Cr Cr Cr Li, ×6, 23.54, +11.5
Li Cr Li Cr Cr Li Cr Li Li Cr Li Cr Li Li Cr Li Cr Li Li Cr Cr Li Cr Cr, ×6, 23.59, +11.0
Cr Cr Li Cr Li Li Cr Li Li Cr Li Cr Cr Li Cr Li Li Li Cr Cr Cr Li Cr Li, ×6, 23.56, +11.9
Li Cr Cr Cr Cr Li Cr Cr Li Cr Li Cr Cr Li Cr Li Li Li Li Cr Li Li Cr Li, ×6, 23.65, +15.5
Li Li Li Cr Cr Li Cr Li Li Cr Li Cr Cr Li Cr Cr Li Cr Li Cr Cr Li Cr Li, ×6, 23.59, +9.1
Li Cr Li Cr Cr Li Cr Li Li Cr Li Cr Li Li Cr Li Cr Li Li Cr Cr Cr Cr Li, ×6, 23.64, +15.3
Cr Cr Li Cr Cr Li Cr Li Li Li Li Cr Cr Li Cr Li Li Cr Li Cr Li Li Cr Cr, ×6, 23.57, +10.1
Li Cr Li Cr Cr Li Cr Li Li Cr Li Cr Cr Li Cr Li Li Cr Cr Li Cr Li Cr Li, ×6, 23.70, +13.8
Li Cr Li Cr Cr Li Cr Li Li Cr Cr Cr Cr Li Cr Li Li Li Li Cr Li Li Cr Cr, ×6, 23.63, +15.3
Li Cr Li Cr Li Li Cr Cr Cr Cr Li Cr Cr Li Cr Li Li Cr Li Cr Li Li Cr Li, ×6, 23.53, +17.3
Li Cr Cr Li Cr Cr Cr Li Li Cr Li Cr Cr Li Cr Li Li Li Li Cr Cr Li Cr Li, ×6, 23.64, +17.5
Cr Li Li Cr Li Li Cr Cr Li Cr Li Cr Cr Li Cr Li Li Cr Li Cr Cr Li Cr Li, P-1, ×3, 23.59, +10.3
Li Cr Cr Cr Li Li Cr Li Li Cr Li Cr Li Li Cr Cr Li Cr Li Cr Cr Li Cr Li, ×6, 23.55, +15.5
Li Li Li Cr Cr Cr Cr Li Li Cr Li Cr Cr Li Cr Cr Li Cr Li Cr Li Li Cr Li, ×6, 23.55, +13.1
Li Cr Li Cr Li Li Cr Cr Li Cr Li Cr Cr Li Cr Li Li Cr Li Cr Cr Li Cr Li, ×6, 23.59, +4.8
Li Cr Cr Cr Cr Cr Cr Li Li Li Li Cr Li Li Cr Li Li Cr Li Cr Cr Li Cr Li, ×6, 23.55, +10.8
Li Cr Li Cr Li Cr Cr Li Li Cr Li Cr Li Li Cr Li Li Cr Cr Cr Cr Li Cr Li, ×6, 23.53, +16.7
Li Li Li Cr Li Li Cr Cr Li Cr Cr Cr Cr Li Cr Li Li Cr Li Cr Cr Li Cr Li, ×6, 23.62, +14.2
Li Cr Li Cr Li Li Cr Li Li Cr Li Cr Li Li Cr Cr Li Cr Li Cr Cr Cr Cr Li, ×6, 23.52, +16.5
Li Cr Li Cr Cr Li Cr Li Li Cr Cr Cr Cr Li Cr Li Li Cr Cr Li Li Li Cr Li, ×6, 23.71, +17.6, left the framework
Cr Li Li Cr Cr Li Cr Li Li Cr Li Cr Cr Li Cr Li Li Cr Li Cr Li Li Cr Cr, P-1, ×3, 23.59, +10.1
Li Cr Li Cr Cr Li Cr Li Li Cr Li Cr Cr Li Cr Li Cr Cr Li Cr Cr Li Li Li, ×6, 23.75, +14.6
Li Cr Li Cr Cr Li Cr Li Li Cr Li Cr Cr Cr Cr Li Li Cr Li Cr Cr Li Li Li, ×6, 23.73, +14.4
Li Cr Li Cr Cr Li Cr Li Li Cr Li Cr Cr Cr Cr Li Li Li Li Cr Li Cr Cr Li, ×6, 23.63, +16.7
Li Cr Li Cr Cr Li Cr Li Li Cr Li Li Cr Li Cr Li Li Cr Li Cr Cr Cr Cr Li, ×6, 23.75, +15.8
Li Cr Cr Cr Li Li Cr Li Li Cr Li Cr Cr Li Cr Cr Li Li Li Cr Cr Li Cr Li, ×6, 23.61, +14.9
Li Cr Li Cr Cr Li Cr Li Li Cr Li Cr Cr Li Cr Cr Li Li Cr Cr Li Li Cr Li, ×6, 23.61, +16.7
Li Cr Cr Cr Cr Cr Cr Li Li Li Li Cr Cr Li Cr Li Li Cr Li Cr Li Li Cr Li, P-1, ×3, 23.53, +9.4
Li Cr Li Cr Cr Li Cr Li Li Li Li Cr Cr Cr Cr Li Li Cr Li Cr Li Cr Cr Li, ×6, 23.60, +17.0
Li Cr Li Cr Cr Li Cr Li Li Cr Li Cr Li Li Cr Cr Li Cr Li Li Cr Li Cr Cr, ×6, 23.73, +17.3
Li Cr Li Cr Li Li Cr Li Cr Cr Li Cr Cr Li Cr Li Li Cr Li Cr Cr Li Cr Li, ×6, 23.61, +8.8
Li Cr Li Cr Cr Li Cr Cr Cr Cr Li Cr Cr Li Cr Li Li Li Li Cr Li Li Cr Li, P-1, ×3, 23.58, +10.8
Li Li Li Cr Cr Li Cr Li Cr Cr Li Cr Cr Li Cr Li Li Cr Li Cr Cr Li Cr Li, ×6, 23.59, +6.9
Li Cr Li Cr Cr Li Cr Cr Li Cr Li Cr Cr Li Cr Li Li Cr Li Cr Li Li Cr Li, ×6, 23.58, +5.1
Li Li Cr Cr Li Cr Cr Li Li Cr Li Cr Cr Li Cr Li Li Cr Li Cr Cr Li Cr Li, P-1, ×3, 23.54, +10.0
Li Cr Li Cr Cr Cr Cr Li Li Li Li Cr Li Li Cr Li Li Cr Cr Cr Cr Li Cr Li, P-1, ×3, 23.56, +9.8
Li Cr Cr Cr Cr Li Cr Li Li Cr Li Cr Li Li Cr Li Li Li Li Cr Cr Cr Cr Li, ×6, 23.55, +10.9
Cr Cr Li Cr Li Li Cr Li Li Li Li Cr Cr Li Cr Li Li Cr Li Cr Cr Li Cr Cr, ×6, 23.57, +12.4
Li Cr Cr Cr Li Li Cr Li Li Cr Li Cr Li Cr Cr Li Li Cr Li Cr Cr Li Cr Li, ×6, 23.52, +16.9
Li Cr Cr Cr Li Li Cr Li Li Cr Li Cr Cr Cr Cr Li Li Li Li Cr Cr Li Cr Li, ×6, 23.53, +9.5
Li Cr Li Cr Cr Li Li Li Li Cr Cr Cr Cr Li Cr Li Cr Li Li Cr Cr Li Cr Li, ×6, 23.64, +17.6
Li Li Li Li Cr Cr Cr Li Li Cr Li Cr Cr Li Cr Li Li Cr Cr Cr Cr Li Cr Li, ×6, 23.62, +17.0
Cr Cr Li Li Cr Li Cr Li Li Cr Li Cr Cr Li Cr Li Li Cr Li Cr Cr Li Cr Li, ×6, 23.80, +17.0
Cr Li Li Cr Cr Li Cr Li Li Cr Cr Cr Li Li Cr Li Li Cr Li Cr Cr Li Cr Li, ×6, 23.54, +10.1
Li Cr Cr Cr Li Cr Cr Li Li Li Li Cr Cr Li Cr Li Li Cr Li Cr Cr Li Cr Li, ×6, 23.55, +9.9
Cr Cr Li Cr Cr Li Cr Li Li Cr Cr Cr Cr Li Cr Li Li Li Li Cr Li Li Cr Li, ×6, 23.56, +13.5
Li Cr Cr Cr Li Li Cr Li Li Cr Li Cr Cr Li Cr Li Li Cr Cr Cr Li Li Cr Li, ×6, 23.55, +17.2
Li Cr Cr Cr Li Li Cr Li Li Li Li Cr Cr Li Cr Li Li Cr Cr Cr Cr Li Cr Li, ×6, 23.63, +17.8
Li Cr Li Cr Cr Li Cr Li Li Cr Li Cr Cr Li Cr Li Li Cr Li Cr Cr Li Cr Li, P21/m, ×1, 23.66, +0.2
Li Li Li Cr Cr Li Cr Li Li Cr Cr Cr Cr Li Cr Li Li Cr Li Cr Cr Li Cr Li, ×6, 23.57, +7.7
Li Cr Li Cr Li Li Cr Li Cr Li Li Cr Cr Li Cr Li Li Cr Li Cr Cr Li Cr Cr, ×6, 23.58, +13.5
Li Cr Li Cr Li Li Cr Li Li Cr Li Cr Cr Li Cr Li Li Li Cr Cr Cr Cr Cr Li, ×6, 23.54, +10.2
Li Cr Cr Cr Cr Li Cr Li Li Cr Li Cr Cr Li Cr Li Li Li Li Cr Li Cr Cr Li, ×6, 23.55, +9.9
Li Cr Cr Cr Cr Li Cr Li Li Cr Li Cr Cr Li Cr Li Li Cr Li Cr Cr Li Li Li, ×6, 23.75, +15.9
Li Li Li Cr Cr Cr Cr Cr Li Cr Li Cr Cr Li Cr Li Li Cr Li Cr Li Li Cr Li, ×6, 23.55, +10.5
Li Cr Cr Cr Cr Li Cr Li Li Li Li Li Cr Li Cr Li Li Cr Li Cr Cr Cr Cr Li, ×6, 23.61, +17.4
Li Cr Li Cr Cr Li Cr Li Li Cr Cr Cr Li Li Cr Li Cr Cr Li Cr Li Li Cr Li, ×6, 23.52, +17.7
Li Cr Li Cr Cr Li Cr Li Li Cr Li Cr Cr Li Cr Li Cr Cr Li Cr Li Li Cr Li, ×6, 23.58, +8.6
Li Cr Li Cr Cr Li Cr Li Cr Cr Li Cr Cr Li Cr Li Li Li Cr Cr Li Li Cr Li, ×6, 23.55, +10.8
Li Cr Cr Cr Li Li Cr Li Cr Cr Li Cr Cr Li Cr Li Li Li Li Cr Cr Li Cr Li, ×6, 23.54, +10.1
Li Cr Li Cr Cr Cr Cr Li Cr Li Li Cr Cr Li Cr Li Li Cr Li Cr Li Li Cr Li, ×6, 23.60, +14.0
Li Cr Li Cr Cr Li Cr Li Li Cr Li Cr Cr Cr Cr Li Li Li Li Cr Cr Li Cr Li, ×6, 23.56, +4.7
Cr Cr Li Cr Cr Li Cr Li Cr Cr Li Cr Cr Li Li Li Li Li Li Cr Cr Li Cr Li, ×6, 23.73, +17.7
Li Cr Li Cr Cr Cr Cr Li Li Cr Cr Cr Li Li Cr Li Li Cr Li Cr Li Li Cr Li, ×6, 23.52, +17.0
Cr Cr Li Cr Cr Li Cr Li Li Li Li Cr Li Li Cr Li Cr Cr Li Cr Cr Li Cr Li, ×6, 23.65, +16.2
Cr Li Li Cr Cr Li Cr Li Li Li Li Cr Cr Li Cr Li Cr Cr Li Cr Cr Li Cr Li, ×6, 23.56, +14.6
Cr Cr Li Cr Cr Li Cr Li Li Li Li Cr Cr Li Cr Li Cr Li Li Cr Cr Li Cr Li, ×6, 23.60, +16.7
Li Li Li Cr Cr Li Cr Li Li Cr Li Cr Cr Cr Cr Li Li Cr Li Cr Cr Li Cr Li, ×6, 23.56, +5.4
Li Li Li Cr Li Cr Cr Li Li Cr Li Cr Cr Li Cr Li Li Cr Li Cr Cr Li Cr Cr, ×6, 23.55, +12.8
Cr Cr Li Cr Li Li Cr Li Li Cr Li Cr Cr Li Cr Li Li Li Li Cr Cr Cr Cr Li, ×6, 23.58, +15.7
Li Cr Li Cr Cr Li Cr Li Li Li Cr Cr Cr Cr Cr Li Li Li Li Cr Cr Li Cr Li, ×6, 23.51, +15.7
Li Cr Li Cr Cr Li Li Li Cr Cr Li Cr Cr Li Cr Li Li Cr Li Cr Cr Li Cr Li, ×6, 23.77, +16.0
Li Cr Li Cr Cr Li Cr Li Cr Cr Li Cr Li Li Cr Li Li Cr Cr Cr Li Li Cr Li, ×6, 23.51, +17.0
Li Cr Li Cr Cr Li Li Li Li Cr Li Cr Cr Cr Cr Li Cr Li Li Cr Cr Li Cr Li, ×6, 23.68, +17.2
Cr Li Li Cr Cr Li Cr Li Li Cr Li Cr Li Li Cr Li Li Cr Cr Cr Cr Li Cr Li, ×6, 23.54, +9.7
Li Li Li Cr Cr Cr Cr Li Li Cr Cr Cr Li Li Cr Li Li Cr Li Cr Cr Li Cr Li, P-1, ×3, 23.52, +9.6
Li Cr Cr Cr Li Li Cr Li Li Cr Cr Cr Cr Li Cr Li Li Li Li Cr Cr Li Cr Li, ×6, 23.61, +16.1
Li Cr Li Li Cr Cr Cr Li Li Cr Li Cr Cr Li Cr Li Li Cr Li Cr Cr Li Cr Li, ×6, 23.76, +16.0
Li Cr Li Cr Cr Cr Cr Cr Li Cr Li Cr Cr Li Cr Li Li Li Li Cr Li Li Cr Li, ×6, 23.56, +11.7
Li Cr Li Cr Cr Li Cr Li Li Li Cr Cr Cr Li Cr Li Cr Li Li Cr Cr Li Cr Li, ×6, 23.54, +17.6
Li Li Li Cr Cr Cr Cr Li Li Cr Li Cr Cr Li Cr Li Li Cr Li Cr Cr Li Cr Li, ×6, 23.55, +4.8

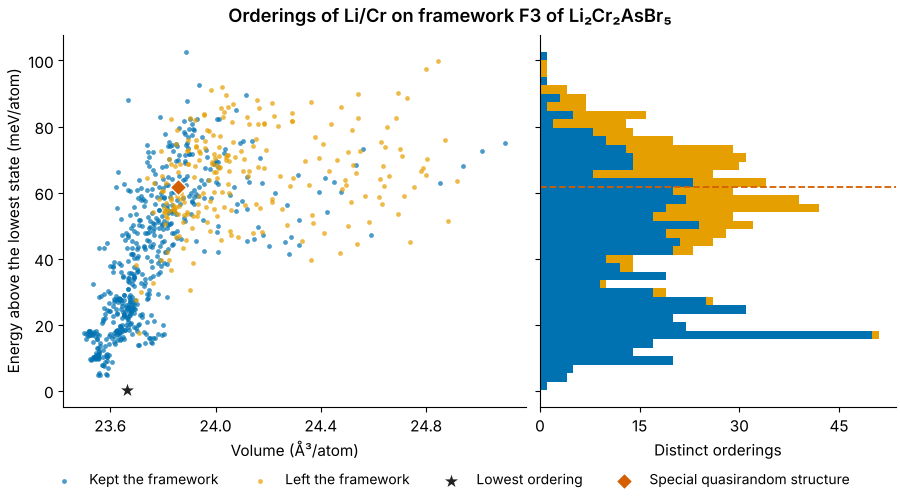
A sample of 770 orderings of Li/Cr in the 60-atom cell of framework F3, weighted towards low energies, lies from +0.2 to +102.7 meV/atom once relaxed. The special quasirandom structure lies at +61.8. In 229 the atoms left the framework.
